# Piezoelectricity, polarisation and second harmonics: Cs2SrRhCl7, polymorph S1

The nominal charges in Cs2SrRhCl7 are Cs +1, Sr +2, Rh +3 and Cl -1.

## Strained cells

The point group 2 has no inversion centre, so a strain can polarise the crystal. The relaxed cell was strained in each of the six ways, in both senses, with the atoms held at their fractional places. Each cell gave its polarisation as a Berry phase, its stress and its forces, in r²SCAN+rVV10 in our DFT code, on a mesh of 4×4×2 k-points. Shears are engineering strains, and a positive stress is a tension. The phases are along the cell's three vectors, in cycles, and only their changes mean anything. For each cell our DFT code printed the axis, the mesh, and the electronic, ionic and total phases, and returned the stress in GPa, as xx, yy, zz, yz, xz and xy, and the forces in eV/Å:

```
strain xx +1%
b1 4×4×2 -0.00000000 94.00000000 94.00000000
b2 4×4×2 0.33820916 92.08065597 92.41886513
b3 4×4×2 -0.00000000 94.00000000 94.00000000
stress 0.6738 0.3055 0.1400 0.0000 -0.0014 0.0000
Cl1 0.00013 0.00066 -0.00237
Cl2 0.07766 -0.07170 -0.01239
Cl3 -0.00039 -0.00048 0.00791
Cl4 -0.07766 -0.07170 0.01239
Cl5 -0.07865 -0.07243 -0.01175
Cl6 -0.00013 0.00066 0.00237
Cl7 0.07865 -0.07243 0.01175
Cl8 -0.07669 0.07082 0.01061
Cl9 -0.07708 0.07170 -0.00979
Cl10 -0.00003 0.00058 0.00000
Cl11 0.07669 0.07082 -0.01061
Cl12 0.07708 0.07170 0.00979
Cl13 0.00003 0.00058 0.00000
Cl14 0.00039 -0.00048 -0.00791
Sr1 0.00007 0.00268 0.02834
Sr2 -0.00007 0.00268 -0.02834
Rh1 0.00132 0.00080 -0.00437
Rh2 -0.00132 0.00080 0.00437
Cs1 0.00023 -0.00090 0.00605
Cs2 -0.00023 -0.00090 -0.00605
Cs3 0.00012 -0.00175 -0.01749
Cs4 -0.00012 -0.00175 0.01749

strain xx -1%
b1 4×4×2 0.00000000 94.00000000 94.00000000
b2 4×4×2 0.33685320 92.08065597 92.41750917
b3 4×4×2 0.00000000 94.00000000 94.00000000
stress -0.7340 -0.3311 -0.1482 0.0000 -0.0002 0.0000
Cl1 0.00016 -0.00087 0.00245
Cl2 -0.08296 0.07893 0.01223
Cl3 0.00013 0.00032 -0.01000
Cl4 0.08296 0.07893 -0.01223
Cl5 0.08218 0.07800 0.01235
Cl6 -0.00016 -0.00087 -0.00245
Cl7 -0.08218 0.07800 -0.01235
Cl8 0.07999 -0.07770 -0.01028
Cl9 0.07970 -0.07655 0.01060
Cl10 -0.00018 -0.00093 -0.00035
Cl11 -0.07999 -0.07770 0.01028
Cl12 -0.07970 -0.07655 -0.01060
Cl13 0.00018 -0.00093 0.00035
Cl14 -0.00013 0.00032 0.01000
Sr1 -0.00094 -0.00256 -0.02940
Sr2 0.00094 -0.00256 0.02940
Rh1 0.00151 -0.00193 0.00442
Rh2 -0.00151 -0.00193 -0.00442
Cs1 -0.00001 0.00094 -0.00693
Cs2 0.00001 0.00094 0.00693
Cs3 0.00033 0.00235 0.01721
Cs4 -0.00033 0.00235 -0.01721

strain yy +1%
b1 4×4×2 0.00000000 94.00000000 94.00000000
b2 4×4×2 0.33624418 92.08065597 92.41690016
b3 4×4×2 0.00000000 94.00000000 94.00000000
stress 0.3051 0.6526 0.1678 0.0000 -0.0013 0.0000
Cl1 0.00012 -0.00157 -0.01008
Cl2 0.06224 -0.11323 -0.01245
Cl3 -0.00018 0.00428 0.01005
Cl4 -0.06224 -0.11323 0.01245
Cl5 -0.06313 -0.11401 -0.01172
Cl6 -0.00012 -0.00157 0.01008
Cl7 0.06313 -0.11401 0.01172
Cl8 -0.06245 0.11295 0.01238
Cl9 -0.06281 0.11393 -0.01144
Cl10 -0.00012 -0.02142 -0.00115
Cl11 0.06245 0.11295 -0.01238
Cl12 0.06281 0.11393 0.01144
Cl13 0.00012 -0.02142 0.00115
Cl14 0.00018 0.00428 -0.01005
Sr1 -0.00040 0.02040 -0.00502
Sr2 0.00040 0.02040 0.00502
Rh1 0.00133 0.00220 0.00820
Rh2 -0.00133 0.00220 -0.00820
Cs1 0.00006 0.00172 -0.00422
Cs2 -0.00006 0.00172 0.00422
Cs3 0.00019 -0.00527 -0.01899
Cs4 -0.00019 -0.00527 0.01899

strain yy -1%
b1 4×4×2 0.00000000 94.00000000 94.00000000
b2 4×4×2 0.33884095 92.08065597 92.41949693
b3 4×4×2 0.00000000 94.00000000 94.00000000
stress -0.3314 -0.7024 -0.1792 0.0000 -0.0005 0.0000
Cl1 0.00019 0.00170 0.01131
Cl2 -0.06852 0.12100 0.01237
Cl3 -0.00014 -0.00492 -0.01187
Cl4 0.06852 0.12100 -0.01237
Cl5 0.06763 0.12011 0.01238
Cl6 -0.00019 0.00170 -0.01131
Cl7 -0.06763 0.12011 -0.01238
Cl8 0.06672 -0.12036 -0.01223
Cl9 0.06640 -0.11931 0.01242
Cl10 -0.00008 0.02392 0.00014
Cl11 -0.06672 -0.12036 0.01223
Cl12 -0.06640 -0.11931 -0.01242
Cl13 0.00008 0.02392 -0.00014
Cl14 0.00014 -0.00492 0.01187
Sr1 -0.00040 -0.02235 0.00597
Sr2 0.00040 -0.02235 -0.00597
Rh1 0.00151 -0.00362 -0.00843
Rh2 -0.00151 -0.00362 0.00843
Cs1 0.00018 -0.00201 0.00525
Cs2 -0.00018 -0.00201 -0.00525
Cs3 0.00026 0.00585 0.01932
Cs4 -0.00026 0.00585 -0.01932

strain zz +1%
b1 4×4×2 0.00000000 94.00000000 94.00000000
b2 4×4×2 0.33810612 92.08065597 92.41876209
b3 4×4×2 0.00000000 94.00000000 94.00000000
stress 0.1383 0.1659 0.9072 0.0000 0.0004 0.0000
Cl1 -0.00047 0.00210 -0.24502
Cl2 0.00059 -0.01133 -0.01716
Cl3 0.00020 -0.00329 0.17448
Cl4 -0.00059 -0.01133 0.01716
Cl5 -0.00151 -0.01213 -0.01655
Cl6 0.00047 0.00210 0.24502
Cl7 0.00151 -0.01213 0.01655
Cl8 -0.00498 0.01145 0.01412
Cl9 -0.00539 0.01243 -0.01329
Cl10 -0.00019 -0.00200 -0.01659
Cl11 0.00498 0.01145 -0.01412
Cl12 0.00539 0.01243 0.01329
Cl13 0.00019 -0.00200 0.01659
Cl14 -0.00020 -0.00329 -0.17448
Sr1 -0.00052 0.00559 -0.00845
Sr2 0.00052 0.00559 0.00845
Rh1 0.00157 -0.00154 0.04184
Rh2 -0.00157 -0.00154 -0.04184
Cs1 -0.00001 -0.00077 0.00222
Cs2 0.00001 -0.00077 -0.00222
Cs3 0.00025 -0.00051 0.00491
Cs4 -0.00025 -0.00051 -0.00491

strain zz -1%
b1 4×4×2 0.00000000 94.00000000 94.00000000
b2 4×4×2 0.33695774 92.08065597 92.41761372
b3 4×4×2 -0.00000000 94.00000000 94.00000000
stress -0.1500 -0.1813 -1.0007 0.0000 -0.0024 0.0000
Cl1 0.00087 -0.00256 0.27651
Cl2 -0.00222 0.01375 0.01677
Cl3 -0.00059 0.00343 -0.19703
Cl4 0.00222 0.01375 -0.01677
Cl5 0.00136 0.01288 0.01693
Cl6 -0.00087 -0.00256 -0.27651
Cl7 -0.00136 0.01288 -0.01693
Cl8 0.00508 -0.01357 -0.01335
Cl9 0.00481 -0.01253 0.01367
Cl10 0.00000 0.00058 0.02035
Cl11 -0.00508 -0.01357 0.01335
Cl12 -0.00481 -0.01253 -0.01367
Cl13 0.00000 0.00058 -0.02035
Cl14 0.00059 0.00343 0.19703
Sr1 -0.00024 -0.00391 0.01122
Sr2 0.00024 -0.00391 -0.01122
Rh1 0.00126 0.00056 -0.04654
Rh2 -0.00126 0.00056 0.04654
Cs1 0.00025 0.00077 -0.00252
Cs2 -0.00025 0.00077 0.00252
Cs3 0.00020 0.00058 -0.00817
Cs4 -0.00020 0.00058 0.00817

strain yz +2%
b1 4×4×2 0.00006192 94.00000000 94.00006192
b2 4×4×2 0.33753661 92.08065597 92.41819258
b3 4×4×2 0.00011943 94.00000000 94.00011943
stress -0.0096 -0.0092 -0.0189 0.4094 -0.0009 -0.0009
Cl1 0.00016 -0.05537 0.00579
Cl2 -0.01351 -0.02276 -0.04529
Cl3 -0.00015 0.06494 -0.00833
Cl4 -0.01188 0.02550 -0.04591
Cl5 0.01348 -0.02271 -0.04475
Cl6 -0.00015 0.05515 0.00340
Cl7 0.01363 0.02379 -0.04615
Cl8 0.01684 0.02114 0.04605
Cl9 -0.01834 -0.02157 0.04759
Cl10 -0.00003 0.01702 0.00861
Cl11 0.01716 -0.02347 0.04714
Cl12 -0.01735 0.02126 0.04533
Cl13 0.00016 -0.01198 0.00829
Cl14 0.00016 -0.06506 -0.00417
Sr1 -0.00046 -0.02507 -0.00471
Sr2 0.00028 0.02025 -0.00932
Rh1 0.00140 0.02169 -0.00064
Rh2 -0.00142 -0.02298 -0.00058
Cs1 0.00012 -0.00946 -0.00057
Cs2 -0.00013 0.00955 -0.00213
Cs3 0.00024 -0.04084 0.00303
Cs4 -0.00021 0.04094 -0.00267

strain yz -2%
b1 4×4×2 -0.00006192 94.00000000 93.99993808
b2 4×4×2 0.33753661 92.08065597 92.41819258
b3 4×4×2 -0.00011943 94.00000000 93.99988057
stress -0.0096 -0.0092 -0.0189 -0.4094 -0.0009 0.0009
Cl1 0.00015 0.05515 -0.00340
Cl2 0.01188 0.02550 0.04591
Cl3 -0.00016 -0.06506 0.00417
Cl4 0.01351 -0.02276 0.04529
Cl5 -0.01363 0.02379 0.04615
Cl6 -0.00016 -0.05537 -0.00579
Cl7 -0.01348 -0.02271 0.04475
Cl8 -0.01716 -0.02347 -0.04714
Cl9 0.01735 0.02126 -0.04533
Cl10 -0.00016 -0.01198 -0.00829
Cl11 -0.01684 0.02114 -0.04605
Cl12 0.01834 -0.02157 -0.04759
Cl13 0.00003 0.01702 -0.00861
Cl14 0.00015 0.06494 0.00833
Sr1 -0.00028 0.02025 0.00932
Sr2 0.00046 -0.02507 0.00471
Rh1 0.00142 -0.02298 0.00058
Rh2 -0.00140 0.02169 0.00064
Cs1 0.00013 0.00955 0.00213
Cs2 -0.00012 -0.00946 0.00057
Cs3 0.00021 0.04094 0.00267
Cs4 -0.00024 -0.04084 -0.00303

strain xz +2%
b1 4×4×2 0.00000000 94.00000000 94.00000000
b2 4×4×2 0.33755330 92.08065597 92.41820927
b3 4×4×2 0.00000000 94.00000000 94.00000000
stress -0.0063 -0.0095 -0.0091 0.0000 0.3283 0.0000
Cl1 -0.04091 -0.00008 -0.00006
Cl2 -0.01665 -0.01537 0.03231
Cl3 0.03909 0.00006 -0.00131
Cl4 0.01665 -0.01537 -0.03231
Cl5 -0.01602 0.01904 -0.03045
Cl6 0.04091 -0.00008 0.00006
Cl7 0.01602 0.01904 0.03045
Cl8 0.01025 0.02011 -0.03887
Cl9 -0.01056 -0.02326 -0.03727
Cl10 0.00402 -0.00013 -0.00050
Cl11 -0.01025 0.02011 0.03887
Cl12 0.01056 -0.02326 0.03727
Cl13 -0.00402 -0.00013 0.00050
Cl14 -0.03909 0.00006 0.00131
Sr1 0.06467 -0.00010 -0.00437
Sr2 -0.06467 -0.00010 0.00437
Rh1 -0.01513 -0.00052 -0.00088
Rh2 0.01513 -0.00052 0.00088
Cs1 0.00971 0.00002 0.00001
Cs2 -0.00971 0.00002 -0.00001
Cs3 -0.03483 0.00022 0.00176
Cs4 0.03483 0.00022 -0.00176

strain xz -2%
b1 4×4×2 0.00000000 94.00000000 94.00000000
b2 4×4×2 0.33754383 92.08065597 92.41819980
b3 4×4×2 0.00000000 94.00000000 94.00000000
stress -0.0039 -0.0079 -0.0145 0.0000 -0.3301 0.0000
Cl1 0.04123 -0.00010 0.00287
Cl2 0.01587 0.01903 -0.03089
Cl3 -0.03940 0.00008 -0.00315
Cl4 -0.01587 0.01903 0.03089
Cl5 0.01503 -0.01705 0.03269
Cl6 -0.04123 -0.00010 -0.00287
Cl7 -0.01503 -0.01705 -0.03269
Cl8 -0.01091 -0.02343 0.03784
Cl9 0.00923 0.02196 0.03952
Cl10 -0.00423 -0.00019 -0.00012
Cl11 0.01091 -0.02343 -0.03784
Cl12 -0.00923 0.02196 -0.03952
Cl13 0.00423 -0.00019 0.00012
Cl14 0.03940 0.00008 0.00315
Sr1 -0.06551 -0.00004 -0.00370
Sr2 0.06551 -0.00004 0.00370
Rh1 0.01795 -0.00051 -0.00127
Rh2 -0.01795 -0.00051 0.00127
Cs1 -0.00944 0.00003 0.00054
Cs2 0.00944 0.00003 -0.00054
Cs3 0.03531 0.00020 0.00166
Cs4 -0.03531 0.00020 -0.00166

strain xy +2%
b1 4×4×2 0.00107385 94.00000000 94.00107385
b2 4×4×2 0.33753892 92.08065597 92.41819489
b3 4×4×2 0.00000231 94.00000000 94.00000231
stress -0.0318 -0.0307 -0.0107 -0.0009 -0.0009 0.7122
Cl1 0.00215 -0.00030 0.00112
Cl2 -0.18482 0.16885 -0.01500
Cl3 -0.00049 -0.00003 -0.00151
Cl4 -0.16349 -0.14614 -0.01631
Cl5 -0.16414 -0.14700 0.01750
Cl6 0.00183 0.00009 -0.00110
Cl7 -0.18371 0.16802 0.01552
Cl8 0.18146 -0.16852 0.02004
Cl9 0.18083 -0.16754 -0.02036
Cl10 0.00286 -0.00006 -0.00014
Cl11 0.16211 0.14633 0.02098
Cl12 0.16216 0.14740 -0.02236
Cl13 0.00307 -0.00008 0.00027
Cl14 -0.00015 -0.00025 0.00150
Sr1 0.00327 0.00022 -0.00429
Sr2 0.00410 0.00031 0.00412
Rh1 0.00506 -0.00107 0.00059
Rh2 0.00222 -0.00069 -0.00062
Cs1 -0.00158 -0.00012 0.00062
Cs2 -0.00184 0.00015 -0.00062
Cs3 -0.00521 0.00013 0.00183
Cs4 -0.00569 0.00029 -0.00179

strain xy -2%
b1 4×4×2 -0.00107384 94.00000000 93.99892616
b2 4×4×2 0.33753890 92.08065597 92.41819487
b3 4×4×2 -0.00000229 94.00000000 93.99999771
stress -0.0318 -0.0307 -0.0107 0.0009 -0.0009 -0.7122
Cl1 -0.00183 0.00009 0.00110
Cl2 0.16349 -0.14614 0.01631
Cl3 0.00015 -0.00025 -0.00150
Cl4 0.18482 0.16885 0.01500
Cl5 0.18371 0.16802 -0.01552
Cl6 -0.00215 -0.00030 -0.00112
Cl7 0.16414 -0.14700 -0.01750
Cl8 -0.16211 0.14633 -0.02098
Cl9 -0.16216 0.14740 0.02236
Cl10 -0.00307 -0.00008 -0.00027
Cl11 -0.18146 -0.16852 -0.02004
Cl12 -0.18083 -0.16754 0.02036
Cl13 -0.00286 -0.00006 0.00014
Cl14 0.00049 -0.00003 0.00151
Sr1 -0.00410 0.00031 -0.00412
Sr2 -0.00327 0.00022 0.00429
Rh1 -0.00222 -0.00069 0.00062
Rh2 -0.00506 -0.00107 -0.00059
Cs1 0.00184 0.00015 0.00062
Cs2 0.00158 -0.00012 -0.00062
Cs3 0.00569 0.00029 0.00179
Cs4 0.00521 0.00013 -0.00183
```

A change of one cycle is a polarisation of one electron's charge times that vector over the volume. For the strain yy the phases change by 0.00000, -0.00260, 0.00000 over 2%. Multiplying by the unstrained vectors, dividing by 646.29 Å³ and by the strain, and taking 1 e/Å² as 16.022 C/m² gives 0.000, -0.023, 0.000 C/m² along x, y and z. Here and below a 3×6 matrix has the polarisation along x, y and z as rows and the strains xx, yy, zz, yz, xz and xy as columns. With the atoms held, and averaged over the symmetry, the piezoelectric tensor e in C/m² is:

```
 0.000   0.000   0.000   0.000   0.000   0.009
 0.012  -0.023   0.010   0.000   0.000   0.000
 0.000   0.000   0.000   0.002   0.000   0.000
```

Real atoms don't stay put. The strain's forces on them, Λ, shift them by Φ⁻¹Λ, where Φ is the force constants, and the Born charges turn those shifts into a polarisation. The shifts, in Å for a strain of 1, are the following for one atom of each site, along x, y and z:

| Site | xx | yy | zz | yz | xz | xy |
| --- | --- | --- | --- | --- | --- | --- |
| Cl1 | 0.07 -0.21 -0.23 | 0.01 0.42 -0.14 | 0.01 0.69 -3.58 | -0.02 -1.62 -0.02 | 0.34 0.00 -0.02 | 0.99 -0.01 0.00 |
| Cl2 | 0.56 -0.67 -0.07 | 0.09 -0.92 -0.14 | 0.00 0.65 -1.52 | -0.08 -0.42 -0.68 | -1.26 0.41 3.31 | -0.96 0.76 0.54 |
| Cl3 | -0.64 0.00 -0.32 | -0.11 0.66 -0.25 | -0.09 0.31 0.69 | 0.04 1.23 -0.06 | -6.96 0.00 0.01 | -1.81 0.00 0.00 |
| Cl5 | -0.86 -0.72 -0.51 | -0.15 -0.92 -0.21 | -0.06 0.65 -1.57 | 0.08 -0.42 -0.65 | -1.28 -0.40 -3.33 | -0.97 -0.78 -0.54 |
| Cl8 | -0.49 0.53 0.27 | -0.19 1.87 0.14 | -0.13 0.35 1.01 | 0.10 0.42 0.63 | 1.27 -0.43 -3.45 | 1.03 -0.59 1.14 |
| Cl9 | -0.79 0.59 -0.73 | -0.25 1.88 -0.22 | -0.19 0.35 -1.06 | -0.11 -0.42 0.66 | -1.28 0.43 -3.46 | 1.03 -0.61 -1.15 |
| Cl10 | -0.02 0.78 0.51 | -0.01 -4.59 -3.47 | -0.02 -4.64 -4.31 | 0.02 0.33 0.32 | 1.96 -0.01 -0.03 | -0.29 0.00 0.00 |
| Sr1 | 0.19 0.21 0.09 | 0.03 0.25 -0.14 | 0.01 0.02 0.03 | -0.02 -0.46 -0.05 | 4.61 0.00 -0.01 | 1.06 -0.01 0.00 |
| Rh1 | -0.17 -0.10 -0.38 | -0.03 0.51 -0.21 | -0.03 0.52 -1.41 | 0.00 -0.32 -0.02 | -1.67 0.00 -0.01 | -0.04 -0.01 0.00 |
| Cs1 | 0.03 -0.21 0.41 | 0.00 0.58 -0.87 | -0.01 0.45 0.00 | -0.02 -1.43 -0.07 | 1.00 0.00 -0.02 | 0.80 -0.01 0.00 |
| Cs3 | 0.40 -0.21 -0.46 | 0.08 0.27 -0.83 | 0.08 0.65 1.52 | 0.00 -1.54 -0.06 | 2.03 0.00 0.00 | -0.84 0.00 0.00 |

They add this to e, in C/m²:

```
 0.000   0.000   0.000  -0.005   0.000   0.178
-0.030   0.177   0.155   0.000   0.001   0.000
 0.000   0.000   0.000  -0.023   0.000   0.000
```

So the whole tensor is:

```
 0.000   0.000   0.000  -0.005   0.000   0.187
-0.018   0.153   0.166   0.000   0.001   0.000
 0.000   0.000   0.000  -0.021   0.000   0.000
```

Its largest entry has a size of 0.19 ± 0.02 C/m². Worked out again, it changes by 0.018 with every frequency raised by 5.08%, as the tests moved the first frozen mode, with its noise added in quadrature; by 0.007 with the Born charges raised by the program's estimate of their error. In quadrature those give 0.019. With the field's response in HSE06 instead it is 0.19 C/m², which the error bar leaves out.

The same shifts lower the elastic constants by ΛᵀΦ⁻¹Λ/V, from a mean of 77.8 GPa for C₁₁, C₂₂ and C₃₃ with the atoms held to 37.5. At zero field, in GPa, they are:

```
48.9   8.1  12.7   0.0  -0.3   0.0
 8.1  26.2  11.0   0.0   0.0   0.0
12.7  11.0  37.5   0.0   0.0   0.0
 0.0   0.0   0.0  10.0   0.0   0.0
-0.3   0.0   0.0   0.0   4.2   0.0
 0.0   0.0   0.0   0.0   0.0   6.9
```

The response to a stress is d = e C⁻¹, in pC/N:

```
 0.00   0.00   0.00  -0.52   0.00  27.06
-2.16   4.98   3.70   0.00   0.05   0.00
 0.00   0.00   0.00  -2.09   0.00   0.03
```

Over all directions, the largest longitudinal coefficient, the charge on two faces for a force across them, is 10.7 ± 3.8 pC/N, along (0.76, 0.64, -0.02). Worked out again, it changes by 3.71 with every frequency raised by 5.08%, as the tests moved the first frozen mode, with its noise added in quadrature; by 0.41 with the Born charges raised by the program's estimate of their error. In quadrature those give 3.73. With the field's response in HSE06 instead it is 10.8 pC/N, which the error bar leaves out. The strained cells' mesh, cutoff and step weren't tested, and aren't in these error bars. In Kelvin's form, which doubles the shear constants, the lowest eigenvalue of the elastic constants is 8.4 GPa.

The log of the vibrations tells of the occupations.

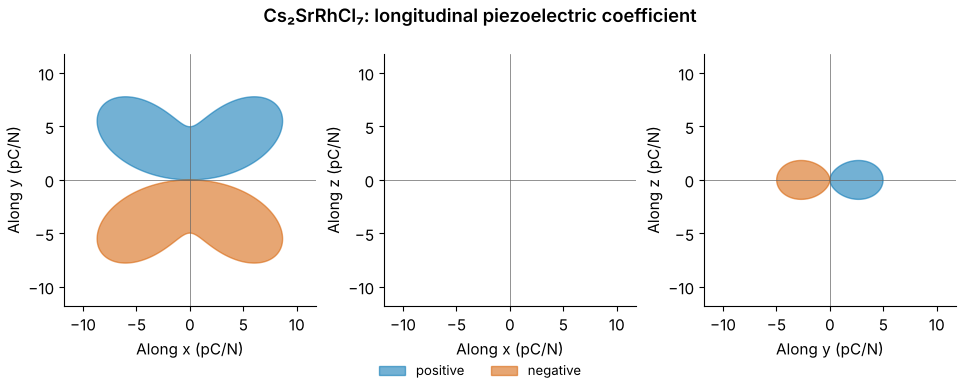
The longitudinal piezoelectric coefficient of polymorph S1 of Cs2SrRhCl7 in the three Cartesian planes. The distance from the centre is its size along that direction, and the colour its sign. A plane that looks empty has almost none.

## Polarisation

The point group 2 is polar. No atom is more than 0.53 Å from a centrosymmetric arrangement in the same cell. The Born charges times the shifts from it, over the volume, give a polarisation of about 1.5 µC/cm², along (0.00, -1.00, 0.00). That is a linear estimate, with no Berry phase along the path and no barrier, so it doesn't show that a field could reverse it.

## Second harmonics

Third-order perturbation theory in r²SCAN gives the electrons' static second-order susceptibility, half of which is the second-harmonic tensor. In pm/V, with the harmonic's polarisation as rows and the pump's pairs xx, yy, zz, yz, xz and xy as columns, it returned the susceptibility:

```
 0.0000   0.0000   0.0000  -0.0022   0.0000  -0.1969
-0.1969   0.8046  -0.1570   0.0000  -0.0022   0.0000
 0.0000   0.0000   0.0000  -0.1570   0.0000  -0.0022
```

Halved and averaged over the symmetry, that is:

```
 0.000   0.000   0.000  -0.001   0.000  -0.098
-0.098   0.402  -0.078   0.000  -0.001   0.000
 0.000   0.000   0.000  -0.078   0.000  -0.001
```

The largest static second-harmonic coefficient is d₂₂ = 0.40 ± 0.06 pm/V, and the root mean square for a powder is 0.168. That error bar is the program's own bound. These are the limits at long wavelength. The indices' dispersion, which decides whether the phases can be matched, isn't included.

The error bars are numerical, and rounded up. They leave out the functional's own error, which is usually the larger, and all effects of temperature.

```
Our DFT code, r²SCAN+rVV10, the stress and forces of a strained cell: 22 atoms (P2_1 at rest), 4×4×2 k-points, 500 eV, 95 s (median of 10 runs) on 16 CPU threads (Intel(R) Xeon(R) Processor @ 2.30GHz)
Our DFT code, r²SCAN+rVV10, the stress and forces of a strained cell: 22 atoms (P2_1 at rest), 4×4×2 k-points, 500 eV, 93 s (median of 2 runs) on 16 CPU threads (Intel(R) Xeon(R) Processor)
```

## Limits

All values are at 0 K, for a single domain.
